# Polymorphs under pressure: K2TlAgHg2Sb6O18, polymorph F1

DFT here is VASP in r²SCAN+rVV10.

The nominal charges in K2TlAgHg2Sb6O18 are K +1, Tl +1, Ag +1, Hg +1, Sb +5 and O -2.

## The polymorphs of K2TlAgHg2Sb6O18 under pressure

Pressure favours the denser polymorph, since its free energy rises at a rate equal to its volume. All are counted from F1, which has the lowest free energy at 300 K among those calculated in DFT, though it need not have the lowest static energy. To first order, one that lies ΔF above it and differs in volume by ΔV overtakes it at P = −ΔF/ΔV, where one GPa times one Å³ is 6.2415 meV. The static energy ΔE gives a second estimate, without vibrations or the orderings' entropy.

No new runs are needed for this. A static energy is that of the polymorph's lowest state, as it was relaxed for the ranking in r²SCAN+rVV10, with no spin–orbit coupling, and a volume is the mean over its states by their shares at 300 K. The free energies are those of the polymorphs' ranking, which adds the learned potential's harmonic vibrations and the orderings' entropy to DFT's energies. A relaxation settles a volume only roughly, so a ΔV within a chosen 0.5%, here 0.071 Å³/atom, is taken to leave the crossing unresolved.

| polymorph | volume (Å³/atom) | ΔV (Å³/atom) | ΔF at 300 K (meV/atom) | static ΔE (meV/atom) | crossing at 300 K (GPa) | static crossing (GPa) |
| --- | --- | --- | --- | --- | --- | --- |
| F1 | 14.099 | 0.000 | 0.00 | 0.00 | — | — |
| F1-3 | 14.106 | +0.007 | +1.95 | +1.05 | unresolved | unresolved |
| S33 | 14.135 | +0.036 | +2.80 | +2.02 | unresolved | unresolved |
| F1-15 | 14.103 | +0.004 | +3.05 | +2.15 | unresolved | unresolved |
| S349 | 14.047 | -0.052 | +4.99 | +4.79 | unresolved | unresolved |
| S167 | 14.087 | -0.012 | +6.41 | +4.99 | unresolved | unresolved |
| S175 | 14.168 | +0.069 | +6.42 | +4.97 | unresolved | unresolved |
| S294 | 14.095 | -0.004 | +6.50 | +5.30 | unresolved | unresolved |
| S340 | 14.183 | +0.084 | +7.52 | +6.18 | none | none |
| S932 | 17.034 | +2.935 | +31.54 | +32.09 | none | none |

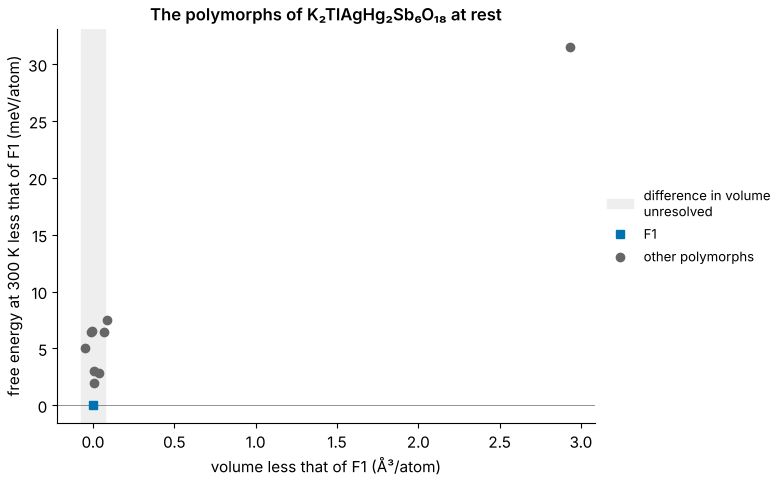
Each polymorph's free energy at 300 K against its static volume, both counted from those of F1. Pressure favours the points to the left.

First order neglects that two polymorphs may compress differently, so it holds only at a pressure that is small beside the bulk modulus. That of F1's main ordering is 135.7 GPa, and the order is followed to a fifth of it, 27.1 GPa. No polymorph that is more than 0.5% denser overtakes F1 at 300 K up to 27.1 GPa. Allowing for a volume that is up to 0.071 Å³/atom smaller than calculated, F1-3, S33, F1-15, S349, S167 and S294 might overtake F1 below 27.1 GPa.

### How far to trust it

The thermal terms are the learned potential's and harmonic, which is poor for a polymorph with soft modes, and nothing here measures their error. The volumes are static ones at rest, so thermal expansion is left out. Only polymorphs that were calculated in DFT are compared, so a denser one that is high at rest would be missed, and so would decomposition into other compounds.
